# Inelastic neutron scattering: TlAgAs3AuO9, polymorph S50

The nominal charges in TlAgAs3AuO9 are Tl +1, Ag +1, As +5, Au +1 and O -2.

The phonons here are calculated in the learned interatomic potential that was used for the structure search.

A neutron that creates a phonon loses that phonon's energy, so the scattering at each momentum transfer Q maps the spectrum. For one mode of angular frequency ω and eigenvector e, the strength is |Σ b·exp(−Q·U·Q/2)·(Q·e)/√m|²·(n + 1)·ħ/(2ω). Σ runs over the primitive cell's N atoms, b is the natural element's coherent scattering length in pymatgen's table, U the atom's mean square displacement, m its mass and n the mode's occupation. The dynamical matrix is taken at Q with the atoms' positions in its phases, so e already holds the phase factor through which the atoms interfere. S(Q, E) is the sum of the strengths in an energy bin, averaged over the directions of Q, and divided by N and by the bin's width. Modes under 0.1 THz are left out.

## Polymorph S50

The phonons are the learned potential's, from a supercell of 3240 atoms. In each of 40 shells of Q, 0.25 1/Å thick, 100 vectors were drawn at random. The table gives S(Q, E) in thousandths of fm² per meV and atom, averaged over ranges of Q in 1/Å. Empty rows are skipped. Below the optical modes the scattering comes from few of the vectors, and is the least sure. Warming fills the low modes, but its thermal factor also weakens every one-phonon line, so the warm spectrum can lie under the cold one at high energies.

| Energy (meV) | 20 K, Q 0 to 2 | 20 K, Q 2 to 4 | 20 K, Q 4 to 6 | 20 K, Q 6 to 8 | 20 K, Q 8 to 10 | 300 K, Q 2 to 10 |
| --- | --- | --- | --- | --- | --- | --- |
| 0.0 to 2.6 | 0.4 | 5.3 | 9.0 | 21.9 | 65.7 | 187.4 |
| 2.6 to 5.2 | 2.1 | 17.3 | 55.4 | 90.3 | 136.6 | 286.6 |
| 5.2 to 7.8 | 3.0 | 27.8 | 74.6 | 130.3 | 220.6 | 287.2 |
| 7.8 to 10.4 | 2.3 | 19.5 | 53.1 | 99.2 | 151.3 | 177.7 |
| 10.4 to 13.0 | 1.9 | 13.5 | 37.6 | 67.6 | 111.9 | 111.5 |
| 13.0 to 15.6 | 0.9 | 9.6 | 31.2 | 61.6 | 85.2 | 85.4 |
| 15.6 to 18.2 | 0.8 | 6.1 | 21.6 | 39.6 | 58.0 | 52.2 |
| 18.2 to 20.8 | 1.0 | 8.1 | 21.5 | 35.9 | 55.3 | 45.3 |
| 20.8 to 23.3 | 0.7 | 6.2 | 16.6 | 28.0 | 44.9 | 33.0 |
| 23.3 to 25.9 | 0.6 | 5.1 | 13.9 | 25.7 | 33.3 | 25.4 |
| 25.9 to 28.5 | 0.6 | 5.9 | 16.4 | 27.7 | 43.6 | 28.8 |
| 28.5 to 31.1 | 0.5 | 3.0 | 10.0 | 18.3 | 25.4 | 16.8 |
| 31.1 to 33.7 | 0.8 | 7.8 | 18.9 | 36.4 | 52.0 | 31.4 |
| 33.7 to 36.3 | 0.9 | 12.3 | 32.3 | 58.1 | 82.1 | 49.1 |
| 36.3 to 38.9 | 1.0 | 12.4 | 31.9 | 56.0 | 82.5 | 47.2 |
| 38.9 to 41.5 | 0.9 | 13.1 | 32.1 | 56.7 | 84.3 | 47.1 |
| 41.5 to 44.1 | 1.0 | 7.3 | 19.3 | 35.5 | 53.9 | 28.3 |
| 44.1 to 46.7 | 1.3 | 7.0 | 20.6 | 35.0 | 53.2 | 27.9 |
| 46.7 to 49.3 | 0.7 | 4.0 | 10.3 | 17.7 | 30.6 | 14.8 |
| 49.3 to 51.9 | 0.4 | 2.7 | 6.9 | 11.7 | 19.1 | 9.4 |
| 51.9 to 54.5 | 0.4 | 3.6 | 9.0 | 18.1 | 25.4 | 12.7 |
| 54.5 to 57.1 | 0.4 | 2.7 | 6.8 | 14.5 | 18.7 | 9.5 |
| 57.1 to 59.7 | 0.4 | 2.6 | 5.7 | 10.7 | 16.4 | 7.8 |
| 59.7 to 62.3 | 0.3 | 1.9 | 4.3 | 8.3 | 12.6 | 5.9 |
| 62.3 to 64.8 | 0.1 | 2.3 | 5.6 | 8.3 | 16.7 | 7.3 |
| 64.8 to 67.4 | 0.3 | 5.4 | 15.5 | 24.7 | 38.9 | 18.8 |
| 67.4 to 70.0 | 0.3 | 4.5 | 11.4 | 21.9 | 28.6 | 14.7 |
| 70.0 to 72.6 | 0.4 | 5.5 | 13.4 | 21.9 | 36.9 | 17.0 |
| 72.6 to 75.2 | 0.8 | 8.8 | 20.8 | 38.4 | 62.9 | 28.4 |
| 75.2 to 77.8 | 0.7 | 7.4 | 16.9 | 32.5 | 51.7 | 23.3 |
| 77.8 to 80.4 | 0.4 | 2.8 | 6.6 | 11.8 | 19.0 | 8.6 |
| 80.4 to 83.0 | 0.9 | 6.5 | 15.1 | 27.4 | 43.9 | 19.7 |
| 83.0 to 85.6 | 0.9 | 4.6 | 12.1 | 21.7 | 34.6 | 15.6 |
| 85.6 to 88.2 | 0.5 | 2.6 | 5.9 | 12.1 | 18.3 | 8.2 |
| 88.2 to 90.8 | 0.7 | 3.3 | 8.0 | 15.5 | 25.2 | 10.9 |
| 90.8 to 93.4 | 1.9 | 5.9 | 15.2 | 30.6 | 47.4 | 20.8 |
| 93.4 to 96.0 | 1.8 | 5.8 | 17.5 | 34.1 | 46.3 | 21.5 |
| 96.0 to 98.6 | 0.5 | 1.5 | 5.0 | 9.0 | 13.4 | 6.0 |
| 98.6 to 101.2 | 0.8 | 3.0 | 9.1 | 17.6 | 24.9 | 11.3 |
| 101.2 to 103.8 | 0.6 | 2.2 | 6.3 | 12.5 | 18.3 | 8.1 |
| 103.8 to 106.3 | 0.0 | 0.1 | 0.3 | 0.5 | 0.8 | 0.4 |
| 106.3 to 108.9 | 0.0 | 0.0 | 0.0 | 0.0 | 0.1 | 0.0 |

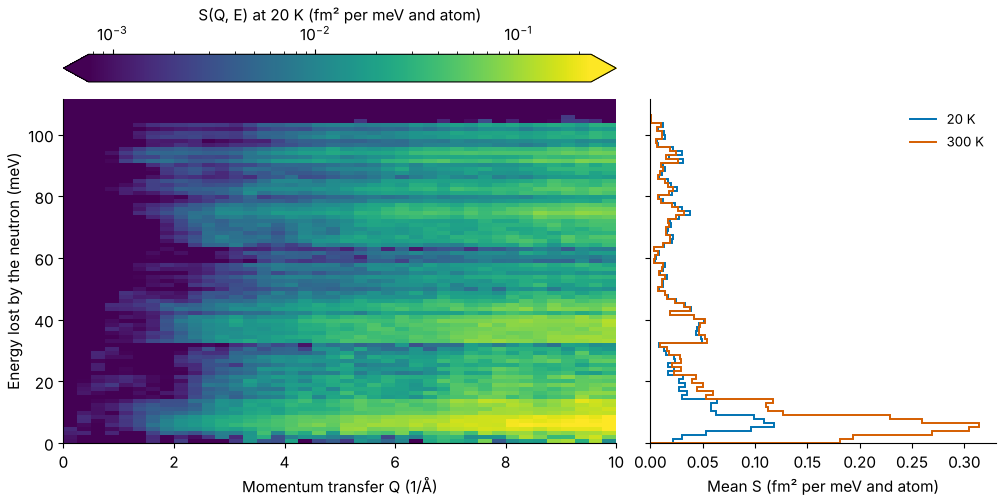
The coherent one-phonon scattering by a powder of S50 at 20 K (left, on a logarithmic scale), and its mean over Q from 2 to 10 1/Å at two temperatures (right). The speckle comes from sampling 100 vectors in each shell of Q.

These are the peaks of the mean spectrum at 20 K. A peak is a bin, 1.30 meV wide, that stands over three combined standard errors above the dip between it and any higher one. The search starts after the first bin that lies wholly above 0.1 THz, and at most the ten highest are listed.

| Energy (meV) | THz | S (fm² per meV and atom) | Standard error of S over ten batches of directions |
| --- | --- | --- | --- |
| 5.8 | 1.41 | 0.1180 | ±0.0025 |
| 13.6 | 3.29 | 0.0640 | ±0.0017 |
| 26.6 | 6.43 | 0.0238 | ±0.0006 |
| 33.1 | 8.00 | 0.0498 | ±0.0013 |
| 39.6 | 9.56 | 0.0516 | ±0.0012 |
| 43.4 | 10.51 | 0.0388 | ±0.0010 |
| 74.6 | 18.03 | 0.0377 | ±0.0007 |
| 82.4 | 19.91 | 0.0259 | ±0.0005 |
| 91.4 | 22.11 | 0.0313 | ±0.0009 |
| 94.0 | 22.73 | 0.0298 | ±0.0006 |

## Limits

As a test, six supercells were drawn from the harmonic phonons' own distribution of displacements, with zero-point motion. This is the rms force that the harmonic constants miss in them, as a share of the whole, at the first of 100, 300 and 600 K where it passes 40%. The test's supercell is smaller than the phonons', and has harmonic constants of its own. A large share need not shift an element's mean frequency much.

| T (K) | All atoms of S50 | O | As | Ag | Au | Tl |
| --- | --- | --- | --- | --- | --- | --- |
| 600 | 26% | 25% | 25% | 59% | 26% | 43% |

The bars cover the sampling alone. Incoherent scattering, absorption, scattering by several phonons and the modes' widths are left out, as is which Q and E an instrument can reach. With the force constants interpolated between the supercell's own wave vectors, S50 has imaginary modes down to 0.27i THz, which are left out of any sum that meets them. At q = (−1/4, −1/12, 0) in the conventional cell's reciprocal axes, interpolation gives 0.27i THz, and a supercell that holds that wave vector gives 0.33 THz. So that mode is an artefact of the interpolation. For Ag in S50 59% of the rms force isn't harmonic at 600 K, so that element's motion is rough from there. No separate long-range electric term is added to the phonons, so the splitting of longitudinal from transverse optical modes is missing at Γ and rough near it.
